# Adsorption of small molecules: Ca2Sn5I2O6, polymorph S1

The nominal charges in Ca2Sn5I2O6 are Ca +2, Sn +2, I -1 and O -2.

## Set-up

The slabs are cut from polymorph S1, as DFT relaxed it. Its indices are those of the surface energies.

The adsorption energy is E = E_both − E_slab − E_molecule, which is negative where the molecule binds. It bears on how the crystal takes to air, and on its use as a sensor or a catalyst.

The face is (010), on its best cut. It is in a slab of 60 atoms whose surface cell is 8.30 by 10.30 Å at 96.3°, with one molecule in it. The sites are searched in PET-MAD, an open machine-learned potential trained on r²SCAN, with the D3 dispersion correction added. In each try the molecule is turned at random, lowered at a random place until it touches, and relaxed together with 20 of the slab's atoms. Those over 4 Å under the top are held. Water is also started split, as OH and H. A molecule counts as split if its own bonds have changed. After each try the molecule is taken away and the face relaxed again. If that lies over 0.05 eV under the clean face, the molecule has also set off a change of the face, and E_slab is the changed face's energy. A try doesn't count if it gains over 6 eV, if it only swaps an H with the slab, or if the molecule or a piece of it ends over 4.5 Å from the slab.

## The search

PET-MAD returned −358.6013 eV for the clean slab, and the following for the molecules alone.

| Molecule | Energy (eV) | Bonds (Å) |
| --- | --- | --- |
| H₂O | −15.3019 | O–H 0.96, O–H 0.96 |
| CO₂ | −24.7570 | C–O 1.16, C–O 1.16 |
| CO | −16.0395 | O–C 1.13 |
| NH₃ | −20.7768 | N–H 1.01, N–H 1.01, N–H 1.01 |

### H₂O

The contacts are the shortest distance from each of the molecule's elements to the slab, and name the molecule's atom first. The height is its mean above the face's outermost atom.

| Started | Ended | Energy (eV) | E_slab (eV) | Adsorption energy (eV) | Its bonds (Å) | Closest contacts (Å) | Height (Å) | Face's largest move (Å) | Counts |
| --- | --- | --- | --- | --- | --- | --- | --- | --- | --- |
| split | split | −374.2885 | −358.6013 | −0.385 | O–H 0.97 | H–O 0.97, O–Sn 2.18 | −1.01 | 2.06 | yes |
| whole | whole | −374.2159 | −358.6013 | −0.313 | O–H 0.96, O–H 0.97 | H–O 2.08, O–O 2.96 | 1.25 | 0.10 | yes |
| split | whole | −374.2117 | −358.6013 | −0.308 | O–H 0.96, O–H 0.97 | H–O 2.01, O–O 2.85 | 1.36 | 0.11 | yes |
| whole | whole | −374.2082 | −358.6013 | −0.305 | O–H 0.96, O–H 0.97 | H–O 1.99, O–O 2.87 | 1.42 | 0.10 | yes |
| whole | whole | −374.1925 | −358.6013 | −0.289 | O–H 0.96, O–H 0.96 | H–I 2.86, O–Sn 3.05 | 1.13 | 0.08 | yes |
| whole | whole | −374.1735 | −358.6013 | −0.270 | O–H 0.96, O–H 0.96 | H–O 2.52, O–Sn 3.05 | 1.62 | 0.05 | yes |
| split | split | −374.1729 | −358.6013 | −0.270 | O–H 0.98 | H–O 0.97, O–Sn 2.20 | −0.96 | 1.65 | yes |
| whole | whole | −374.1630 | −358.6013 | −0.260 | O–H 0.96, O–H 0.96 | H–Sn 2.76, O–Sn 3.25 | 1.39 | 0.07 | yes |
| whole | whole | −374.1491 | −358.6013 | −0.246 | O–H 0.96, O–H 0.97 | H–Sn 2.86, O–Sn 3.12 | 1.16 | 0.04 | yes |
| whole | whole | −374.1454 | −358.6013 | −0.242 | O–H 0.96, O–H 0.96 | H–Sn 3.04, O–Sn 3.06 | 1.14 | 0.06 | yes |
| whole | whole | −374.1119 | −358.6013 | −0.209 | O–H 0.96, O–H 0.96 | H–I 2.91, O–Sn 3.11 | 2.58 | 0.03 | yes |
| whole | whole | −374.0971 | −358.6013 | −0.194 | O–H 0.96, O–H 0.96 | H–I 2.93, O–Sn 3.13 | 2.49 | 0.06 | yes |
| whole | whole | −374.0767 | −358.6013 | −0.174 | O–H 0.96, O–H 0.96 | H–Sn 2.80, O–Sn 3.56 | 1.95 | 0.04 | yes |
| whole | whole | −374.0513 | −358.6013 | −0.148 | O–H 0.96, O–H 0.96 | H–Sn 2.87, O–Sn 3.76 | 2.47 | 0.04 | yes |
| whole | whole | −374.0250 | −358.6013 | −0.122 | O–H 0.96, O–H 0.96 | H–Sn 2.80, O–Sn 3.65 | 2.15 | 0.04 | yes |
| split | whole | −374.0235 | −358.6013 | −0.120 | O–H 0.96, O–H 0.96 | H–I 3.00, O–Sn 3.51 | 2.02 | 0.04 | yes |
| whole | whole | −373.9860 | −358.6013 | −0.083 | O–H 0.96, O–H 0.96 | H–I 2.85, O–Sn 3.28 | 2.00 | 0.29 | yes |
| whole | whole | −373.9541 | −358.6013 | −0.051 | O–H 0.96, O–H 0.96 | H–I 3.25, O–I 3.88 | 3.07 | 0.03 | yes |
| split | split | −373.6780 | −358.6013 | 0.225 | O–H 0.96 | H–Sn 1.70, O–Sn 2.16 | 0.08 | 0.59 | yes |
| split | split | −373.6775 | −358.6013 | 0.226 | O–H 0.96 | H–Sn 1.70, O–Sn 2.17 | 0.06 | 0.59 | yes |
| split | split | −373.5819 | −358.6013 | 0.321 | O–H 0.97 | H–Sn 1.69, O–Sn 2.13 | −1.54 | 1.73 | yes |
| split | split | −373.5625 | −358.6013 | 0.341 | O–H 0.96 | H–Sn 1.70, O–Sn 2.12 | −0.67 | 1.24 | yes |
| split | split | −373.5611 | −358.6013 | 0.342 | O–H 0.97 | H–Sn 1.69, O–Sn 2.18 | −0.39 | 0.64 | yes |
| split | split | −373.3457 | −358.6013 | 0.557 | O–H 0.96 | H–Sn 1.72, O–Sn 2.09 | 0.69 | 0.16 | yes |
| split | split | −373.2655 | −358.6013 | 0.638 | O–H 0.96 | H–Sn 1.76, O–Sn 2.01 | −0.24 | 0.67 | yes |
| split | split | −373.0966 | −358.6013 | 0.807 | O–H 0.96 | H–Sn 1.74, O–Sn 1.99 | 0.76 | 0.12 | yes |
| split | split | −372.9044 | −358.6013 | 0.999 | O–H 0.96 | H–Sn 1.68, O–Sn 2.00 | 0.47 | 0.91 | yes |
| split | split | −372.4855 | −358.6013 | 1.418 | O–H 0.97 | H–I 1.70, O–Sn 2.01 | 0.05 | 1.06 | yes |

### CO₂

| Started | Ended | Energy (eV) | E_slab (eV) | Adsorption energy (eV) | Its bonds (Å) | Closest contacts (Å) | Height (Å) | Face's largest move (Å) | Counts |
| --- | --- | --- | --- | --- | --- | --- | --- | --- | --- |
| whole | whole | −383.7106 | −358.6013 | −0.352 | C–O 1.16, C–O 1.16 | C–O 3.34, O–O 3.46 | 2.02 | 0.05 | yes |
| whole | whole | −383.6345 | −358.6013 | −0.276 | C–O 1.16, C–O 1.16 | C–I 3.74, O–I 3.86 | 3.64 | 0.02 | yes |
| whole | whole | −383.6260 | −358.6013 | −0.268 | C–O 1.16, C–O 1.16 | C–Sn 3.69, O–Sn 3.76 | 2.73 | 0.06 | yes |
| whole | whole | −383.6211 | −358.6013 | −0.263 | C–O 1.16, C–O 1.16 | O–Sn 3.70, C–Sn 3.76 | 2.32 | 0.04 | yes |
| whole | whole | −383.6151 | −358.6013 | −0.257 | C–O 1.16, C–O 1.16 | C–I 3.78, O–I 3.93 | 3.30 | 0.03 | yes |
| whole | whole | −383.6129 | −358.6013 | −0.255 | C–O 1.16, C–O 1.16 | O–Sn 3.65, C–I 3.65 | 1.83 | 0.07 | yes |
| whole | whole | −383.6087 | −358.6013 | −0.250 | C–O 1.16, C–O 1.16 | C–I 3.63, O–I 3.78 | 2.61 | 0.10 | yes |
| whole | whole | −383.6036 | −358.6013 | −0.245 | C–O 1.16, C–O 1.16 | O–I 3.77, C–Sn 3.90 | 3.01 | 0.03 | yes |
| whole | whole | −383.6008 | −358.6013 | −0.243 | C–O 1.16, C–O 1.16 | C–Sn 3.77, O–I 3.81 | 2.85 | 0.06 | yes |
| whole | whole | −383.5992 | −358.6013 | −0.241 | C–O 1.16, C–O 1.16 | C–I 3.73, O–I 3.91 | 3.46 | 0.02 | yes |
| whole | whole | −383.5946 | −358.6013 | −0.236 | C–O 1.16, C–O 1.16 | O–Sn 3.62, C–I 3.81 | 2.97 | 0.03 | yes |
| whole | whole | −383.5894 | −358.6013 | −0.231 | C–O 1.16, C–O 1.16 | O–Sn 3.75, C–Sn 3.76 | 2.51 | 0.03 | yes |
| whole | whole | −383.5840 | −358.6013 | −0.226 | C–O 1.16, C–O 1.16 | O–Sn 3.81, C–Sn 3.94 | 2.82 | 0.03 | yes |
| whole | whole | −383.5749 | −358.6013 | −0.217 | C–O 1.16, C–O 1.16 | O–Sn 3.63, C–Sn 3.77 | 2.17 | 0.03 | yes |

### CO

| Started | Ended | Energy (eV) | E_slab (eV) | Adsorption energy (eV) | Its bonds (Å) | Closest contacts (Å) | Height (Å) | Face's largest move (Å) | Counts |
| --- | --- | --- | --- | --- | --- | --- | --- | --- | --- |
| whole | whole | −374.7319 | −358.6013 | −0.091 | O–C 1.13 | O–I 4.40, C–I 4.77 | 4.28 | 0.04 | yes |
| whole | whole | −374.7298 | −358.6013 | −0.089 | O–C 1.13 | O–Sn 3.78, C–I 3.85 | 2.46 | 0.05 | yes |
| whole | whole | −374.7292 | −358.6013 | −0.088 | O–C 1.13 | C–I 3.68, O–O 3.83 | 2.55 | 0.03 | yes |
| whole | whole | −374.7289 | −358.6013 | −0.088 | O–C 1.13 | O–I 4.56, C–I 5.22 | 4.23 | 0.03 | no: it left the face |
| whole | whole | −374.7268 | −358.6013 | −0.086 | O–C 1.13 | C–Sn 3.76, O–I 4.29 | 3.30 | 0.02 | yes |
| whole | whole | −374.7143 | −358.6013 | −0.074 | O–C 1.13 | C–Sn 3.78, O–Sn 4.00 | 1.96 | 0.03 | yes |
| whole | whole | −374.7123 | −358.6013 | −0.072 | O–C 1.13 | C–I 4.06, O–Sn 4.36 | 3.33 | 0.04 | yes |
| whole | whole | −374.7111 | −358.6013 | −0.070 | O–C 1.13 | C–Sn 4.04, O–Sn 4.13 | 3.04 | 0.03 | yes |
| whole | whole | −374.7105 | −358.6013 | −0.070 | O–C 1.13 | C–I 3.87, O–Sn 3.95 | 2.31 | 0.03 | yes |
| whole | whole | −374.7064 | −358.6013 | −0.066 | O–C 1.13 | C–Sn 3.86, O–Sn 4.17 | 2.69 | 0.02 | yes |
| whole | whole | −374.7059 | −358.6013 | −0.065 | O–C 1.13 | C–I 4.29, O–Sn 4.33 | 3.08 | 0.02 | yes |
| whole | whole | −374.7052 | −358.6013 | −0.064 | O–C 1.13 | C–I 3.88, O–I 4.30 | 3.07 | 0.05 | yes |
| whole | whole | −374.7044 | −358.6013 | −0.064 | O–C 1.13 | O–Sn 3.96, C–I 3.97 | 3.10 | 0.04 | yes |
| whole | whole | −374.6829 | −358.6013 | −0.042 | O–C 1.13 | C–Sn 3.94, O–Sn 4.27 | 2.40 | 0.04 | yes |

### NH₃

| Started | Ended | Energy (eV) | E_slab (eV) | Adsorption energy (eV) | Its bonds (Å) | Closest contacts (Å) | Height (Å) | Face's largest move (Å) | Counts |
| --- | --- | --- | --- | --- | --- | --- | --- | --- | --- |
| whole | whole | −379.7378 | −358.6013 | −0.360 | N–H 1.01, N–H 1.01, N–H 1.01 | N–Sn 2.79, H–Sn 3.24 | 2.12 | 0.20 | yes |
| whole | whole | −379.7359 | −358.6013 | −0.358 | N–H 1.01, N–H 1.01, N–H 1.01 | N–Sn 2.96, H–I 3.15 | 1.23 | 0.07 | yes |
| whole | whole | −379.7335 | −358.6013 | −0.355 | N–H 1.01, N–H 1.01, N–H 1.01 | N–Sn 2.95, H–I 3.18 | 1.23 | 0.08 | yes |
| whole | whole | −379.5864 | −358.6013 | −0.208 | N–H 1.01, N–H 1.01, N–H 1.01 | H–O 2.46, N–O 3.23 | 1.98 | 0.06 | yes |
| whole | whole | −379.5670 | −358.6013 | −0.189 | N–H 1.01, N–H 1.01, N–H 1.01 | H–O 2.90, N–O 3.71 | 2.08 | 0.05 | yes |
| whole | whole | −379.5528 | −358.6013 | −0.175 | N–H 1.01, N–H 1.01, N–H 1.01 | H–I 3.05, N–Sn 3.58 | 1.82 | 0.06 | yes |
| whole | whole | −379.5421 | −358.6013 | −0.164 | N–H 1.01, N–H 1.01, N–H 1.01 | H–I 3.27, N–Sn 3.53 | 2.34 | 0.04 | yes |
| whole | whole | −379.5213 | −358.6013 | −0.143 | N–H 1.01, N–H 1.01, N–H 1.01 | H–O 3.27, N–Sn 3.46 | 2.53 | 0.06 | yes |
| whole | whole | −379.5183 | −358.6013 | −0.140 | N–H 1.01, N–H 1.01, N–H 1.01 | H–Sn 2.82, N–Sn 3.84 | 2.45 | 0.03 | yes |
| whole | whole | −379.4966 | −358.6013 | −0.119 | N–H 1.01, N–H 1.01, N–H 1.01 | H–Sn 2.83, N–Sn 3.82 | 2.37 | 0.03 | yes |
| whole | whole | −379.4920 | −358.6013 | −0.114 | N–H 1.01, N–H 1.01, N–H 1.01 | H–Sn 3.12, N–Sn 3.82 | 2.96 | 0.02 | yes |
| whole | whole | −379.4669 | −358.6013 | −0.089 | N–H 1.01, N–H 1.01, N–H 1.01 | H–I 3.17, N–I 3.65 | 2.45 | 0.13 | yes |
| whole | whole | −379.4220 | −358.6013 | −0.044 | N–H 1.01, N–H 1.01, N–H 1.01 | H–I 3.39, N–I 3.87 | 3.69 | 0.06 | yes |
| whole | whole | −379.3963 | −358.6013 | −0.018 | N–H 1.01, N–H 1.01, N–H 1.01 | H–I 3.54, N–I 4.19 | 3.50 | 0.03 | yes |

For the most strongly bound try, H₂O, split, E = −374.2885 − (−358.6013) − (−15.3019) = −0.385 eV. The whole search took 4 minutes on a machine with 60 CPU cores.

## The check in DFT

These lowest tries are run as they are in r²SCAN+rVV10, with a dipole correction, a 600 eV cutoff and a 2×2×1 mesh. Forces remain, since DFT relaxes nothing here and the held atoms never moved. For the clean slab VASP printed:

```
       N       E                     dE             d eps       ncg     rms          rms(c)
DAV:   1    -0.101668433635E+04   -0.10167E+04   -0.15046E+01  4672   0.271E+01    0.418E+00
DAV:   2    -0.101688308336E+04   -0.19875E+00   -0.20704E+00  4952   0.119E+01    0.312E+00
DAV:   3    -0.101691771770E+04   -0.34634E-01   -0.32482E-01  5376   0.387E+00    0.230E+00
DAV:   4    -0.101694525563E+04   -0.27538E-01   -0.11137E-01  5304   0.366E+00    0.946E-01
DAV:   5    -0.101695014522E+04   -0.48896E-02   -0.43016E-02  5296   0.149E+00    0.324E-01
DAV:   6    -0.101695009826E+04    0.46954E-04   -0.87166E-03  4800   0.125E+00    0.112E-01
DAV:   7    -0.101695032964E+04   -0.23138E-03   -0.20075E-03  4984   0.425E-01    0.850E-02
DAV:   8    -0.101695023295E+04    0.96687E-04   -0.47778E-04  2584   0.279E-01    0.317E-02
DAV:   9    -0.101695055352E+04   -0.32057E-03   -0.20562E-04  2456   0.172E-01    0.183E-02
DAV:  10    -0.101695061733E+04   -0.63808E-04   -0.16072E-04  2288   0.124E-01    0.945E-03
DAV:  11    -0.101695079496E+04   -0.17762E-03   -0.15053E-04  2168   0.123E-01    0.900E-03
DAV:  12    -0.101695093297E+04   -0.13801E-03   -0.76004E-05  2080   0.105E-01    0.722E-03
DAV:  13    -0.101695102520E+04   -0.92231E-04   -0.14461E-04  2176   0.918E-02    0.486E-03
DAV:  14    -0.101695107022E+04   -0.45024E-04   -0.45945E-05  2016   0.962E-02
   1 F= -.10169511E+04 E0= -.10169511E+04  d E =-.692238E-35

  FREE ENERGIE OF THE ION-ELECTRON SYSTEM (eV)
  ---------------------------------------------------
  free  energy   TOTEN  =     -1016.95107022 eV

  energy  without entropy=    -1016.95107022  energy(sigma->0) =    -1016.95107022

 dipolmoment           0.000000      0.000000     -0.014865 electrons x Angstroem
```

With H₂O, split:

```
       N       E                     dE             d eps       ncg     rms          rms(c)
DAV:   1    -0.103207266176E+04   -0.10321E+04   -0.14929E+01  4768   0.266E+01    0.413E+00
DAV:   2    -0.103229065934E+04   -0.21800E+00   -0.22546E+00  5128   0.114E+01    0.309E+00
DAV:   3    -0.103231964107E+04   -0.28982E-01   -0.33837E-01  5504   0.404E+00    0.224E+00
DAV:   4    -0.103234728236E+04   -0.27641E-01   -0.10092E-01  5352   0.326E+00    0.105E+00
DAV:   5    -0.103235251089E+04   -0.52285E-02   -0.41169E-02  5480   0.143E+00    0.344E-01
DAV:   6    -0.103235251664E+04   -0.57525E-05   -0.99105E-03  4904   0.113E+00    0.110E-01
DAV:   7    -0.103235258400E+04   -0.67352E-04   -0.19528E-03  5176   0.397E-01    0.858E-02
DAV:   8    -0.103235246282E+04    0.12118E-03   -0.41715E-04  2696   0.289E-01    0.336E-02
DAV:   9    -0.103235275610E+04   -0.29328E-03   -0.20430E-04  2600   0.177E-01    0.162E-02
DAV:  10    -0.103235280147E+04   -0.45366E-04   -0.17545E-04  2392   0.121E-01
   1 F= -.10323528E+04 E0= -.10323528E+04  d E =-.538036E-37

  FREE ENERGIE OF THE ION-ELECTRON SYSTEM (eV)
  ---------------------------------------------------
  free  energy   TOTEN  =     -1032.35280147 eV

  energy  without entropy=    -1032.35280147  energy(sigma->0) =    -1032.35280147

 dipolmoment           0.000000      0.000000     -0.016748 electrons x Angstroem

 POSITION                                       TOTAL-FORCE (eV/Angst)
 -----------------------------------------------------------------------------------
      5.86071      7.82182     22.26778         0.016036     -0.004389     -0.008733
      2.49246      8.88907     21.95157        -0.029929     -0.028141      0.050215
      4.60078      3.93524      8.97499        -0.004594     -0.070206      0.004239
      3.01718      1.72934      9.54772         0.013038      0.016949      0.010548
      5.84463      1.30343      9.85176        -0.005721     -0.009305      0.014339
      1.05839      6.06195     10.38456         0.010341      0.002045      0.029717
      0.23299      0.41508     10.42382        -0.016210      0.007311      0.051642
      1.52454      9.38711     10.69658        -0.012823     -0.010508      0.018394
      4.14421      5.76477     11.02826        -0.023095     -0.003133      0.001531
      6.57326      4.50166     11.29485         0.003255     -0.004853      0.012967
      4.63362      9.07276     11.34457         0.005589     -0.000603      0.004263
      0.96939      3.63144     11.88195        -0.027848     -0.006500     -0.021268
      3.78788      3.17751     12.19591         0.012864      0.016556      0.032253
      2.20998      0.98213     12.76236        -0.012450     -0.030226     -0.018766
      0.28039      1.26344     17.28165         0.042469      0.034625     -0.053340
      5.87265      9.30270     17.84811        -0.100335      0.080892     -0.018304
      0.38964      8.84878     18.16207         0.296964      0.099750      0.090945
      4.98720      3.50140     18.70901         0.037098      0.039291     -0.017178
      3.09531      7.94980     18.68376         0.032989      0.100409     -0.016383
      5.48608      6.80973     19.09183         0.101045      0.043766     -0.007172
     -0.16904      3.09648     19.35619        -0.087840      0.041486     -0.096399
      2.23217      1.79431     19.61119        -0.023406     -0.085129     -0.086884
      0.28796      6.47197     19.70903        -0.065667      0.014436     -0.063063
      4.99922      1.11820     20.15005         0.045119     -0.045794     -0.076905
      7.68045      0.43286     20.48117        -0.004494     -0.033608     -0.095696
      3.05511      9.03946     21.17600         0.002410      0.021811     -0.120230
      5.47022      8.23010     21.48228         0.021210      0.026323     -0.069280
      2.68049      3.97712     10.25758        -0.007262      0.016227     -0.011037
      7.57250      2.47796     10.81926         0.004346      0.006442     -0.016333
      2.84052      7.57774     10.86030         0.011602     -0.011790     -0.036640
      4.13911      0.94054     11.48215         0.000483      0.006431     -0.022035
      6.65166      1.33429     18.52977         0.015949     -0.002426      0.085826
      2.16367     10.00876     19.24909         0.015038     -0.014019      0.051071
      6.79511      4.94216     19.16595        -0.010604      0.006434      0.061286
      7.05110      8.48753     19.75919         0.002977     -0.015593     -0.017026
      4.67649      2.04853      8.21983        -0.000731      0.010126     -0.006336
      0.27614      6.55557      8.54856        -0.029860     -0.000353     -0.055203
      1.86209      0.11534      8.98875        -0.001682     -0.008956     -0.055238
      5.63468      9.68880      9.57482         0.002884     -0.023352     -0.043235
      5.64840      5.51529      9.59071         0.019309      0.040791      0.013102
      0.02380      9.64263     12.13612        -0.021676      0.011125      0.010663
      0.02926      5.47676     12.15948        -0.005689      0.001979      0.017436
      4.93301      4.81014     12.73688         0.043349     -0.009451      0.008666
      5.47289      8.58777     13.17403        -0.007225      0.031829      0.000139
      2.11548      2.87154     13.50864        -0.012205     -0.008312      0.016596
     -0.75645      9.60868     16.53537         0.006066      0.058124      0.000766
      4.18764      3.89245     16.86998        -0.147361      0.125415     -0.246729
      4.72752      7.67008     17.30713         0.153612     -0.195965      0.069443
      1.32977      7.00345     17.88453        -0.132550     -0.097367      0.071645
      1.33523      2.83759     17.90789        -0.004860     -0.075331      0.114173
      3.92026      7.03412     20.51939        -0.120935     -0.069269      0.012476
      3.95980      2.87574     20.45796         0.028897      0.044796     -0.016774
      0.57970      2.04415     21.03608        -0.033283      0.026205      0.147836
      0.97742      5.79173     21.53954         0.089927     -0.053642      0.021358
      5.96891      0.20200     21.81758        -0.037959      0.004623      0.033309
      3.16725      7.31381      7.72127         0.033636      0.004259      0.009993
      0.25018      3.58689      7.90472         0.011432      0.011633      0.075742
      6.72205      1.34395     13.68490         0.018951     -0.000133     -0.055149
      2.42448      7.81078     13.95768         0.001793     -0.000380      0.010870
      7.23605      4.66943     16.08633        -0.015551     -0.019687      0.010201
      4.06983      0.90161     16.35911        -0.017800     -0.004551      0.073023
      0.29004      8.32999     22.91476        -0.010412      0.063326      0.007630
      6.47503      4.78928     22.28665        -0.068620     -0.072441      0.107031
 -----------------------------------------------------------------------------------
    total drift:                               -0.012840      0.043019      0.015844
```

For H₂O alone:

```
  FREE ENERGIE OF THE ION-ELECTRON SYSTEM (eV)
  ---------------------------------------------------
  free  energy   TOTEN  =       -15.06444121 eV

  energy  without entropy=      -15.06444121  energy(sigma->0) =      -15.06444121
```

So E = −1032.3528 − (−1016.9511) − (−15.0644) = −0.337 eV, against PET-MAD's −0.385. The largest force on the molecule's atoms is 0.08 eV/Å.

With NH₃:

```
       N       E                     dE             d eps       ncg     rms          rms(c)
DAV:   1    -0.103721163439E+04   -0.10372E+04   -0.14844E+01  4744   0.264E+01    0.410E+00
DAV:   2    -0.103744382591E+04   -0.23219E+00   -0.23853E+00  5096   0.117E+01    0.312E+00
DAV:   3    -0.103747632812E+04   -0.32502E-01   -0.34160E-01  5504   0.396E+00    0.229E+00
DAV:   4    -0.103750406302E+04   -0.27735E-01   -0.11033E-01  5408   0.335E+00    0.102E+00
DAV:   5    -0.103750938257E+04   -0.53196E-02   -0.42585E-02  5472   0.149E+00    0.352E-01
DAV:   6    -0.103750936306E+04    0.19511E-04   -0.95122E-03  4888   0.121E+00    0.107E-01
DAV:   7    -0.103750948680E+04   -0.12374E-03   -0.21214E-03  5064   0.426E-01    0.891E-02
DAV:   8    -0.103750935164E+04    0.13517E-03   -0.36463E-04  2576   0.287E-01    0.411E-02
DAV:   9    -0.103750965433E+04   -0.30270E-03   -0.24817E-04  2608   0.183E-01    0.167E-02
DAV:  10    -0.103750974234E+04   -0.88005E-04   -0.18972E-04  2424   0.127E-01    0.102E-02
DAV:  11    -0.103750987326E+04   -0.13092E-03   -0.10278E-04  2208   0.125E-01    0.818E-03
DAV:  12    -0.103751004080E+04   -0.16753E-03   -0.15348E-04  2336   0.106E-01    0.865E-03
DAV:  13    -0.103751015677E+04   -0.11597E-03   -0.10555E-04  2224   0.985E-02    0.489E-03
DAV:  14    -0.103751020719E+04   -0.50428E-04   -0.50842E-05  2048   0.874E-02
   1 F= -.10375102E+04 E0= -.10375102E+04  d E =-.136435E-32

  FREE ENERGIE OF THE ION-ELECTRON SYSTEM (eV)
  ---------------------------------------------------
  free  energy   TOTEN  =     -1037.51020719 eV

  energy  without entropy=    -1037.51020719  energy(sigma->0) =    -1037.51020719

 dipolmoment           0.000000      0.000000     -0.455613 electrons x Angstroem

 POSITION                                       TOTAL-FORCE (eV/Angst)
 -----------------------------------------------------------------------------------
      1.09502      5.03774     24.59902        -0.011792     -0.096022      0.041773
      2.24272      6.21080     24.55966         0.068405      0.027703      0.040710
      0.65487      6.60873     24.50599        -0.070719      0.080448      0.049439
      1.33991      5.93289     24.19731         0.034782     -0.014341     -0.086595
      4.60078      3.93524      8.97499        -0.003989     -0.069152      0.005804
      3.01718      1.72934      9.54772         0.013525      0.018386      0.010937
      5.84463      1.30343      9.85176        -0.005575     -0.007287      0.013268
      1.05839      6.06195     10.38456         0.008253     -0.000093      0.032174
      0.23299      0.41508     10.42382        -0.015144      0.009606      0.051040
      1.52454      9.38711     10.69658        -0.016496     -0.005159      0.014806
      4.14421      5.76477     11.02826        -0.016317     -0.008246      0.008442
      6.57326      4.50166     11.29485        -0.002231     -0.004001      0.018535
      4.63362      9.07276     11.34457         0.011915      0.002386      0.000362
      0.96939      3.63144     11.88195        -0.020848     -0.011325     -0.007504
      3.78788      3.17751     12.19591         0.009123      0.018938      0.037058
      2.20998      0.98213     12.76236        -0.012960     -0.011161     -0.010831
      0.28039      1.26344     17.28165         0.016842      0.072613      0.068036
      5.87265      9.30270     17.84811         0.006970     -0.022495     -0.005042
      0.38964      8.84878     18.16207         0.080225      0.162786     -0.032058
      5.02765      3.40201     18.69737         0.018422      0.012391      0.088129
      3.09226      7.96803     18.77062         0.016026      0.040047      0.007289
      5.51815      6.70861     19.00318         0.079851      0.004273      0.078813
     -0.14880      3.09292     19.36450        -0.078937      0.024119     -0.038492
      2.28262      1.85356     19.62290         0.007476     -0.089024      0.017329
      0.28183      6.43242     19.62301        -0.084384     -0.009931     -0.077493
      4.95922      0.94978     20.20541         0.077777     -0.097864      0.057382
      7.80374      0.51374     20.49830        -0.074734     -0.048643     -0.005910
      5.08372      8.55677     21.06570         0.049013      0.068074      0.037275
      2.68049      3.97712     10.25758        -0.005534      0.017082     -0.012800
      7.57250      2.47796     10.81926         0.003183      0.003970     -0.017694
      2.84052      7.57774     10.86030         0.010928     -0.007123     -0.028118
      4.13911      0.94054     11.48215         0.001045      0.001475     -0.021867
      6.65606      1.30075     18.56408         0.036030     -0.031675      0.016459
      2.09523      9.99968     19.23021         0.001979     -0.020773     -0.023320
      6.82796      4.90585     19.17493         0.017130     -0.000973     -0.005757
      7.01052      8.47659     19.78910        -0.018315     -0.013141     -0.073894
      4.67649      2.04853      8.21983         0.001481      0.006815     -0.011412
      0.27614      6.55557      8.54856        -0.029041      0.001199     -0.053041
      1.86209      0.11534      8.98875        -0.001960     -0.011512     -0.054468
      5.63468      9.68880      9.57482         0.003158     -0.024737     -0.039010
      5.64840      5.51529      9.59071         0.019717      0.043551      0.012651
      0.02380      9.64263     12.13612        -0.020255      0.000926      0.014826
      0.02926      5.47676     12.15948        -0.004205      0.011292      0.021144
      4.93301      4.81014     12.73688         0.041350     -0.009519     -0.001065
      5.47289      8.58777     13.17403        -0.017016      0.032124      0.001570
      2.11548      2.87154     13.50864        -0.005107     -0.012292      0.000383
     -0.75645      9.60868     16.53537         0.022403     -0.034519      0.012513
      4.18764      3.89245     16.86998        -0.001562     -0.030780     -0.012896
      4.72752      7.67008     17.30713        -0.085798      0.037605     -0.003046
      1.32977      7.00345     17.88453        -0.004116     -0.043723     -0.074791
      1.33523      2.83759     17.90789         0.070466      0.047338     -0.081262
      4.04041      6.96712     20.46393        -0.080447     -0.005372     -0.089521
      4.04692      2.79627     20.48290        -0.007892      0.051037     -0.063353
      0.65390      2.12597     21.05562         0.031840      0.032309      0.097903
      1.16026      5.77380     21.42008         0.069252     -0.078550      0.031323
      6.14951      0.19940     21.82813        -0.017708      0.006452     -0.139063
      3.16725      7.31381      7.72127         0.033388      0.004063      0.009652
      0.25018      3.58689      7.90472         0.011189      0.012506      0.076496
      6.72205      1.34395     13.68490         0.016471      0.002310     -0.051838
      2.42448      7.81078     13.95768         0.009505      0.002978     -0.017659
      7.23605      4.66943     16.08633        -0.018586     -0.006506      0.004140
      4.06983      0.90161     16.35911        -0.049044     -0.005097      0.072523
      1.13204      8.79824     22.09914         0.028019      0.009653     -0.006630
      6.60229      5.21159     22.34084        -0.146428     -0.035420      0.096248
 -----------------------------------------------------------------------------------
    total drift:                               -0.033441      0.007733     -0.017489
```

For NH₃ alone:

```
  FREE ENERGIE OF THE ION-ELECTRON SYSTEM (eV)
  ---------------------------------------------------
  free  energy   TOTEN  =       -20.19720939 eV

  energy  without entropy=      -20.19720939  energy(sigma->0) =      -20.19720939
```

So E = −1037.5102 − (−1016.9511) − (−20.1972) = −0.362 eV, against PET-MAD's −0.360. The largest force on the molecule's atoms is 0.12 eV/Å.

With CO₂:

```
       N       E                     dE             d eps       ncg     rms          rms(c)
DAV:   1    -0.104210772164E+04   -0.10421E+04   -0.15245E+01  4792   0.264E+01    0.420E+00
DAV:   2    -0.104232206350E+04   -0.21434E+00   -0.23956E+00  5136   0.119E+01    0.310E+00
DAV:   3    -0.104235860514E+04   -0.36542E-01   -0.36398E-01  5568   0.400E+00    0.226E+00
DAV:   4    -0.104238664230E+04   -0.28037E-01   -0.10835E-01  5456   0.355E+00    0.102E+00
DAV:   5    -0.104239230138E+04   -0.56591E-02   -0.46836E-02  5496   0.150E+00    0.334E-01
DAV:   6    -0.104239246478E+04   -0.16341E-03   -0.10019E-02  4992   0.114E+00    0.114E-01
DAV:   7    -0.104239256432E+04   -0.99533E-04   -0.21188E-03  5184   0.399E-01    0.862E-02
DAV:   8    -0.104239238237E+04    0.18194E-03   -0.49874E-04  2784   0.295E-01    0.308E-02
DAV:   9    -0.104239262228E+04   -0.23991E-03   -0.22389E-04  2616   0.179E-01    0.174E-02
DAV:  10    -0.104239269487E+04   -0.72591E-04   -0.11954E-04  2224   0.126E-01    0.878E-03
DAV:  11    -0.104239285287E+04   -0.15799E-03   -0.20881E-04  2352   0.127E-01    0.956E-03
DAV:  12    -0.104239299454E+04   -0.14168E-03   -0.81592E-05  2160   0.989E-02    0.648E-03
DAV:  13    -0.104239307601E+04   -0.81470E-04   -0.98868E-05  2208   0.969E-02    0.539E-03
DAV:  14    -0.104239312541E+04   -0.49404E-04   -0.51122E-05  2112   0.102E-01
   1 F= -.10423931E+04 E0= -.10423931E+04  d E =-.736915E-16

  FREE ENERGIE OF THE ION-ELECTRON SYSTEM (eV)
  ---------------------------------------------------
  free  energy   TOTEN  =     -1042.39312541 eV

  energy  without entropy=    -1042.39312541  energy(sigma->0) =    -1042.39312541

 dipolmoment           0.000000      0.000000     -0.037321 electrons x Angstroem

 POSITION                                       TOTAL-FORCE (eV/Angst)
 -----------------------------------------------------------------------------------
      4.88797      7.77614     24.31576         0.024883     -0.006022     -0.089570
      4.60078      3.93524      8.97499        -0.003389     -0.070349      0.005044
      3.01718      1.72934      9.54772         0.013609      0.016364      0.010310
      5.84463      1.30343      9.85176        -0.005297     -0.009752      0.013143
      1.05839      6.06195     10.38456         0.008895     -0.000272      0.029596
      0.23299      0.41508     10.42382        -0.014741      0.006943      0.051528
      1.52454      9.38711     10.69658        -0.015622     -0.007991      0.016638
      4.14421      5.76477     11.02826        -0.017685     -0.007366      0.006768
      6.57326      4.50166     11.29485        -0.001162     -0.004946      0.017559
      4.63362      9.07276     11.34457         0.010314     -0.000473      0.001542
      0.96939      3.63144     11.88195        -0.022848     -0.010909     -0.010375
      3.78788      3.17751     12.19591         0.011464      0.017264      0.034389
      2.20998      0.98213     12.76236        -0.013543     -0.018377     -0.013465
      0.28039      1.26344     17.28165        -0.009747      0.027436      0.051328
      5.87265      9.30270     17.84811        -0.025311      0.022181     -0.018818
      0.38964      8.84878     18.16207         0.025212      0.054178      0.029655
      5.02409      3.41405     18.69949         0.034600      0.016746      0.077957
      3.08538      7.96868     18.75142         0.033562      0.038433      0.028523
      5.52016      6.72173     19.01063         0.087772     -0.016745      0.079555
     -0.15274      3.10164     19.35221        -0.077849      0.003226     -0.024932
      2.27185      1.85174     19.61423         0.003584     -0.085045      0.039628
      0.31532      6.42246     19.66154        -0.059504     -0.016800     -0.026824
      4.94323      0.95963     20.19370         0.060564     -0.044179      0.026276
      7.77581      0.53037     20.49776        -0.055068     -0.021686     -0.034306
      5.04817      8.56146     21.07844         0.039880     -0.020176      0.024809
      5.90576      8.27457     24.55881         0.147586      0.055275      0.076466
      3.86413      7.28545     24.07363        -0.162426     -0.094335     -0.020772
      2.68049      3.97712     10.25758        -0.005470      0.015426     -0.011600
      7.57250      2.47796     10.81926         0.003726      0.003581     -0.016439
      2.84052      7.57774     10.86030         0.011411     -0.010594     -0.031934
      4.13911      0.94054     11.48215         0.000961      0.002806     -0.021284
      6.64677      1.31418     18.55760         0.039103     -0.023168      0.017575
      2.09089     10.00119     19.23607        -0.014385     -0.004191     -0.025637
      6.83125      4.91090     19.17322         0.010626     -0.000180     -0.000191
      6.98024      8.51059     19.78936        -0.014093     -0.005566     -0.030083
      4.67649      2.04853      8.21983         0.001286      0.005703     -0.011902
      0.27614      6.55557      8.54856        -0.028748     -0.000387     -0.052990
      1.86209      0.11534      8.98875        -0.001784     -0.012103     -0.055747
      5.63468      9.68880      9.57482         0.003540     -0.025041     -0.040552
      5.64840      5.51529      9.59071         0.019313      0.041394      0.013345
      0.02380      9.64263     12.13612        -0.020443      0.004230      0.013882
      0.02926      5.47676     12.15948        -0.004916      0.007090      0.021743
      4.93301      4.81014     12.73688         0.041879     -0.011583      0.002168
      5.47289      8.58777     13.17403        -0.012022      0.033273      0.000733
      2.11548      2.87154     13.50864        -0.005173     -0.011117      0.007212
     -0.75645      9.60868     16.53537         0.016237     -0.000797      0.001398
      4.18764      3.89245     16.86998        -0.029491     -0.025646     -0.023336
      4.72752      7.67008     17.30713        -0.078180      0.034727     -0.040941
      1.32977      7.00345     17.88453         0.034272     -0.012094     -0.029821
      1.33523      2.83759     17.90789         0.091524      0.057852     -0.116225
      4.02786      6.95630     20.46029        -0.100811      0.044291     -0.070056
      4.03068      2.80948     20.48208        -0.004787     -0.004927     -0.094399
      0.64262      2.13818     21.05388        -0.013672      0.006795      0.070307
      1.08853      5.96160     21.51296         0.134457     -0.040447      0.023549
      6.11946      0.21954     21.82243        -0.016371      0.040821     -0.062423
      3.16725      7.31381      7.72127         0.033425      0.002979      0.010436
      0.25018      3.58689      7.90472         0.011416      0.011161      0.075875
      6.72205      1.34395     13.68490         0.017274      0.000076     -0.052639
      2.42448      7.81078     13.95768         0.005527      0.000498     -0.007474
      7.23605      4.66943     16.08633        -0.021756     -0.001371     -0.010470
      4.06983      0.90161     16.35911        -0.048001     -0.006239      0.073864
      1.03078      8.90692     22.12793         0.080691      0.067286     -0.009443
      6.53255      5.20910     22.29739        -0.154296     -0.007157      0.101849
 -----------------------------------------------------------------------------------
    total drift:                               -0.044906      0.088268     -0.010680
```

For CO₂ alone:

```
  FREE ENERGIE OF THE ION-ELECTRON SYSTEM (eV)
  ---------------------------------------------------
  free  energy   TOTEN  =       -25.19075556 eV

  energy  without entropy=      -25.19075556  energy(sigma->0) =      -25.19075556
```

So E = −1042.3931 − (−1016.9511) − (−25.1908) = −0.251 eV, against PET-MAD's −0.352. The largest force on the molecule's atoms is 0.19 eV/Å.

With H₂O:

```
       N       E                     dE             d eps       ncg     rms          rms(c)
DAV:   1    -0.103205334034E+04   -0.10321E+04   -0.15157E+01  4816   0.267E+01    0.421E+00
DAV:   2    -0.103225349028E+04   -0.20015E+00   -0.21189E+00  5144   0.118E+01    0.310E+00
DAV:   3    -0.103228340680E+04   -0.29917E-01   -0.34179E-01  5504   0.400E+00    0.225E+00
DAV:   4    -0.103230963188E+04   -0.26225E-01   -0.97848E-02  5400   0.358E+00    0.105E+00
DAV:   5    -0.103231474290E+04   -0.51110E-02   -0.45392E-02  5464   0.151E+00    0.323E-01
DAV:   6    -0.103231492793E+04   -0.18503E-03   -0.99841E-03  5008   0.119E+00    0.117E-01
DAV:   7    -0.103231500210E+04   -0.74172E-04   -0.20517E-03  5120   0.399E-01    0.899E-02
DAV:   8    -0.103231495614E+04    0.45958E-04   -0.39335E-04  2688   0.287E-01
   1 F= -.10323150E+04 E0= -.10323150E+04  d E =-.509950E-32

  FREE ENERGIE OF THE ION-ELECTRON SYSTEM (eV)
  ---------------------------------------------------
  free  energy   TOTEN  =     -1032.31495614 eV

  energy  without entropy=    -1032.31495614  energy(sigma->0) =    -1032.31495614

 dipolmoment           0.000000      0.000000      0.057920 electrons x Angstroem

 POSITION                                       TOTAL-FORCE (eV/Angst)
 -----------------------------------------------------------------------------------
      3.42818      7.86204     23.97353        -0.046616      0.057598      0.025462
      4.61458      7.75051     23.02204         0.025622      0.014561      0.014649
      4.60078      3.93524      8.97499        -0.004966     -0.070461      0.004168
      3.01718      1.72934      9.54772         0.013730      0.018377      0.010798
      5.84463      1.30343      9.85176        -0.005738     -0.007720      0.012636
      1.05839      6.06195     10.38456         0.011357     -0.000619      0.029664
      0.23299      0.41508     10.42382        -0.015570      0.009366      0.050232
      1.52454      9.38711     10.69658        -0.013703     -0.008627      0.015420
      4.14421      5.76477     11.02826        -0.018872     -0.006502      0.007690
      6.57326      4.50166     11.29485        -0.000750     -0.006194      0.017318
      4.63362      9.07276     11.34457         0.007812      0.000415     -0.000924
      0.96939      3.63144     11.88195        -0.021350     -0.012471     -0.009610
      3.78788      3.17751     12.19591         0.010775      0.016186      0.034239
      2.20998      0.98213     12.76236        -0.011714     -0.015330     -0.011876
      0.28039      1.26344     17.28165         0.006058      0.025451      0.035347
      5.87265      9.30270     17.84811        -0.023462      0.020558     -0.002274
      0.38964      8.84878     18.16207         0.002100      0.048754      0.031245
      5.02938      3.40380     18.70260         0.017568      0.040141      0.007620
      3.09083      7.97316     18.74995         0.046768      0.042413      0.012081
      5.53543      6.72433     18.99982         0.081190     -0.023998      0.085492
     -0.14807      3.09015     19.35685        -0.105841      0.035106     -0.066465
      2.27815      1.84893     19.61719        -0.002950     -0.091902     -0.021008
      0.31614      6.42569     19.65867        -0.063329     -0.020757     -0.025842
      4.95091      0.94049     20.19743         0.052692     -0.046475      0.003001
      7.77613      0.51103     20.49325        -0.054231     -0.051559     -0.073083
      5.05232      8.51218     21.13822         0.040521     -0.053097     -0.014894
      4.04312      7.22442     23.60169        -0.003189     -0.056465      0.009107
      2.68049      3.97712     10.25758        -0.004593      0.014025     -0.012405
      7.57250      2.47796     10.81926         0.002590      0.002557     -0.017152
      2.84052      7.57774     10.86030         0.011531     -0.008737     -0.028606
      4.13911      0.94054     11.48215         0.001739      0.003729     -0.023746
      6.64937      1.31055     18.55287         0.020466     -0.023142      0.041777
      2.09015      9.99978     19.22310         0.007160      0.005526      0.015871
      6.83939      4.90614     19.17076         0.006881     -0.014102      0.024139
      6.97804      8.48997     19.79030        -0.011001      0.015129     -0.028134
      4.67649      2.04853      8.21983        -0.000613      0.009725     -0.005311
      0.27614      6.55557      8.54856        -0.029980      0.000957     -0.056804
      1.86209      0.11534      8.98875         0.000058     -0.009617     -0.054465
      5.63468      9.68880      9.57482         0.002635     -0.024437     -0.043567
      5.64840      5.51529      9.59071         0.020016      0.041062      0.010158
      0.02380      9.64263     12.13612        -0.020240      0.001179      0.015151
      0.02926      5.47676     12.15948        -0.004502      0.010208      0.023074
      4.93301      4.81014     12.73688         0.041497     -0.010487      0.002849
      5.47289      8.58777     13.17403        -0.011910      0.028825      0.004041
      2.11548      2.87154     13.50864        -0.004230     -0.011497      0.003928
     -0.75645      9.60868     16.53537         0.012039     -0.011622      0.012322
      4.18764      3.89245     16.86998         0.006181     -0.047233      0.046053
      4.72752      7.67008     17.30713        -0.081859      0.053089     -0.100649
      1.32977      7.00345     17.88453         0.062072     -0.017664     -0.023564
      1.33523      2.83759     17.90789         0.118310      0.038462     -0.088941
      4.02692      6.91404     20.44426        -0.120181      0.044046     -0.066503
      4.03949      2.79884     20.48605         0.003785     -0.000308     -0.055791
      0.64507      2.12098     21.05092         0.012728      0.038338      0.141709
      1.08865      5.94510     21.51173         0.147679     -0.046322      0.025538
      6.13073      0.20810     21.81789        -0.042540      0.052133     -0.044406
      3.16725      7.31381      7.72127         0.034895      0.003831      0.009589
      0.25018      3.58689      7.90472         0.012496      0.009967      0.075376
      6.72205      1.34395     13.68490         0.016905      0.001875     -0.052327
      2.42448      7.81078     13.95768         0.004429     -0.000062     -0.011374
      7.23605      4.66943     16.08633        -0.017436     -0.009471     -0.024171
      4.06983      0.90161     16.35911        -0.046085     -0.001298      0.052424
      1.03927      8.91458     22.12636         0.049990      0.045845     -0.005401
      6.54729      5.20585     22.28018        -0.124826     -0.041260      0.059122
 -----------------------------------------------------------------------------------
    total drift:                               -0.053051      0.073633     -0.011776
```

So E = −1032.3150 − (−1016.9511) − (−15.0644) = −0.299 eV, against PET-MAD's −0.313. The largest force on the molecule's atoms is 0.08 eV/Å.

## Result

| Molecule | PET-MAD (eV) | DFT at that geometry, where checked (eV) | Closest contacts (Å) |
| --- | --- | --- | --- |
| H₂O, split | −0.39 | −0.34 | H–O 0.97, O–Sn 2.18 |
| NH₃ | −0.36 | −0.36 | N–Sn 2.79, H–Sn 3.24 |
| CO₂ | −0.35 | −0.25 | C–O 3.34, O–O 3.46 |
| H₂O | −0.31 | −0.30 | H–O 2.08, O–O 2.96 |
| CO | −0.09 |  | O–I 4.40, C–I 4.77 |

DFT differs from PET-MAD by +0.05, 0.00, +0.10 and +0.01 eV. The largest in size, 0.10 eV, is taken as PET-MAD's error bar for the molecules that were checked.

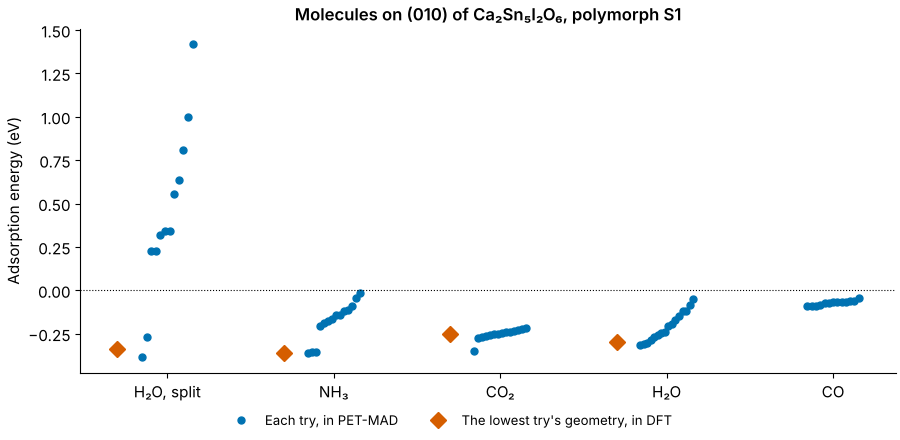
The adsorption energy at the end of each try that counts. Below zero the molecule is bound.

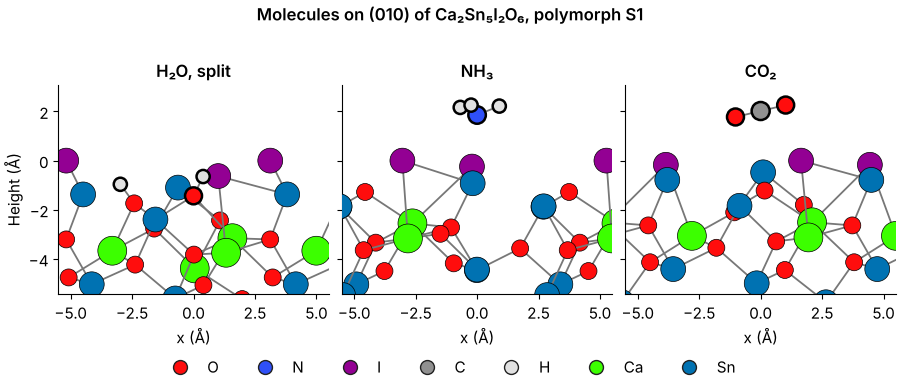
The geometries of the most strongly bound molecules in PET-MAD, seen along y, with a slice of the slab 7.2 Å deep. The molecule's atoms have heavy outlines and are drawn in front, and heights are from the face's outermost atom, which can lie outside the slice.

## Limits

These are static energies at 0 K for one molecule in each cell, with no zero-point energy or entropy. No barrier to splitting was calculated, and a search from random starts can miss the lowest site. Molecules with a spin, such as O₂, were left out, as PET-MAD has none. CO₂ was only started straight, and its lowest try stayed nearly so. Bent and bonded to the face, it might bind far more strongly. Under H₂O, split, an atom of the face moves 2.1 Å.
